# Polymorphs under pressure: Hg2Ge3Ru3Pb4F44, polymorph F1

DFT here is VASP in r²SCAN+rVV10.

The nominal charges in Hg2Ge3Ru3Pb4F44 are Hg +2, Ge +4, Ru +4, Pb +4 and F -1.

## The polymorphs of Hg2Ge3Ru3Pb4F44 under pressure

Pressure favours the denser polymorph, since its free energy rises at a rate equal to its volume. All are counted from F1, which has the lowest free energy at 300 K among those calculated in DFT, though it need not have the lowest static energy. To first order, one that lies ΔF above it and differs in volume by ΔV overtakes it at P = −ΔF/ΔV, where one GPa times one Å³ is 6.2415 meV. The static energy ΔE gives a second estimate, without vibrations or the orderings' entropy.

No new runs are needed for this. A static energy is that of the polymorph's lowest state, as it was relaxed for the ranking in r²SCAN+rVV10 without a U and with spins started parallel, with no spin–orbit coupling, and a volume is the mean over its states by their shares at 300 K. Some moments ended opposed in F1 and S100. The free energies are those of the polymorphs' ranking, which adds the learned potential's harmonic vibrations and the orderings' entropy to DFT's energies. A relaxation settles a volume only roughly, so a ΔV within a chosen 0.5%, here 0.069 Å³/atom, is taken to leave the crossing unresolved.

| polymorph | volume (Å³/atom) | ΔV (Å³/atom) | ΔF at 300 K (meV/atom) | static ΔE (meV/atom) | crossing at 300 K (GPa) | static crossing (GPa) |
| --- | --- | --- | --- | --- | --- | --- |
| F1 | 13.768 | 0.000 | 0.00 | 0.00 | — | — |
| S100 | 14.487 | +0.719 | +7.54 | +10.21 | none | none |
| F3 | 13.743 | -0.025 | +7.74 | +8.23 | unresolved | unresolved |
| S150 | 13.851 | +0.083 | +9.63 | +11.96 | none | none |
| S97 | 14.121 | +0.353 | +10.86 | +14.18 | none | none |
| S105 | 14.678 | +0.910 | +12.66 | +15.92 | none | none |
| S349 | 14.254 | +0.486 | +13.12 | +16.59 | none | none |
| S122 | 14.645 | +0.877 | +14.13 | +17.58 | none | none |
| S139 | 14.361 | +0.593 | +14.15 | +17.46 | none | none |
| S206 | 14.240 | +0.472 | +14.19 | +17.64 | none | none |
| S541 | 14.091 | +0.323 | +18.88 | +23.01 | none | none |
| S860 | 14.885 | +1.117 | +20.97 | +22.04 | none | none |
| S936 | 15.170 | +1.402 | +25.15 | +29.51 | none | none |
| F4-1 | 14.777 | +1.009 | +60.60 | +60.36 | none | none |
| F4-2 | 16.447 | +2.679 | +75.30 | +74.43 | none | none |

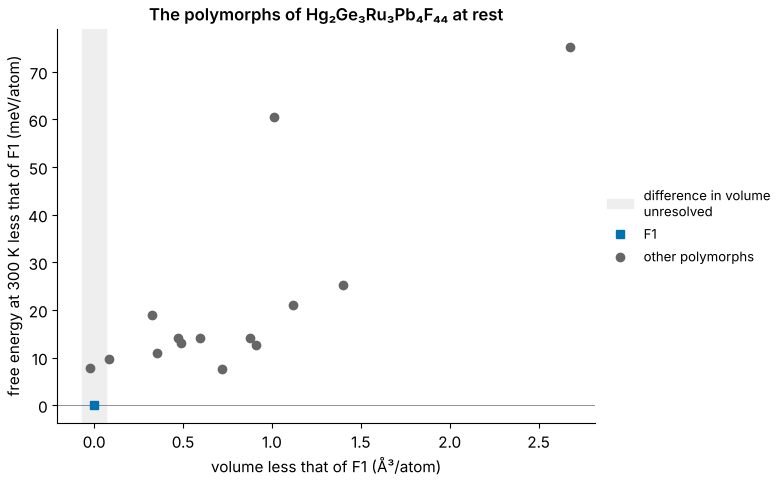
Each polymorph's free energy at 300 K against its static volume, both counted from those of F1. Pressure favours the points to the left.

First order neglects that two polymorphs may compress differently, so it holds only at a pressure that is small beside the bulk modulus. That of F1, as Reuss's bound from its elastic tensor, is 27.8 GPa, and the order is followed to a fifth of it, 5.6 GPa. No polymorph that is more than 0.5% denser overtakes F1 at 300 K up to 5.6 GPa.

### How far to trust it

The thermal terms are the learned potential's and harmonic, which is poor for a polymorph with soft modes, and nothing here measures their error. The volumes are static ones at rest, so thermal expansion is left out. Only polymorphs that were calculated in DFT are compared, so a denser one that is high at rest would be missed, and so would decomposition into other compounds. The first-order comparison has no U, whose effect on that order wasn't calculated.
